# The electronic structure of KRb3Ca6Au2F18, state by state (part 1 of 2)

The nominal charges in KRb3Ca6Au2F18 are K +1, Rb +1, Ca +2, Au +1 and F -1. A search with a learned interatomic potential found its low states, of which a few were chosen to stand for the rest. The states were relaxed in DFT (VASP 6.6.1, r²SCAN+rVV10, PAW, a cutoff of 600 eV, no spin-orbit coupling and no U), keeping their symmetry. They were picked by the potential's energies, as the lowest states of the close polymorphs and of some unlike ones, with samples of the orderings, so some low states are left out. The relaxations used a coarser k-mesh than the final energies and bands. A structure is given by its space group, its conventional cell in Å and degrees, and one atom of each site, with its Wyckoff position and fractional coordinates. Wave vectors and meshes refer to the primitive cell that was calculated, which isn't always the one printed. An atom's neighbours are those within 1.2 times the distance of its nearest, with each distance scaled by the two atoms' covalent radii, and any within the sum of those radii.

F1-1, one ordering of polymorph F1, has 60 atoms in the cell that was calculated.
Its relaxation, from the learned potential's structure, with the volume in Å³/atom, the pressure in GPa, the largest force in eV/Å and the energy in meV/atom above the last step's:
16.208 -0.24 0.314 +0.82
15.886 +0.82 0.321 +0.90
16.053 -0.02 0.026 0.00
Relaxed:
P21; a 3.534, b 22.392, c 12.176, α 90.0, β 91.4, γ 90.0
K 2a 0.617 0.606 0.746
Rb 2a 0.495 0.945 0.761
Rb 2a 0.480 0.860 0.017
Rb 2a 0.482 0.615 0.245
Ca 2a 0.454 0.701 0.001
Ca 2a 0.987 0.773 0.755
Ca 2a 0.976 0.778 0.283
Ca 2a 0.483 0.857 0.518
Ca 2a 0.020 0.523 0.491
Ca 2a 0.496 0.690 0.507
Au 2a 0.091 0.528 0.978
Au 2a 0.944 0.949 0.244
F 2a 0.001 0.530 0.313
F 2a 0.104 0.529 0.679
F 2a 0.987 0.683 0.379
F 2a 0.990 0.870 0.634
F 2a 0.489 0.830 0.810
F 2a 0.008 0.674 0.619
F 2a 0.480 0.961 0.515
F 2a 0.995 0.866 0.182
F 2a 0.487 0.709 0.816
F 2a 0.955 0.660 0.094
F 2a 0.484 0.773 0.398
F 2a 0.969 0.764 0.962
F 2a 0.469 0.756 0.171
F 2a 0.990 0.950 0.944
F 2a 0.175 0.607 0.908
F 2a 0.492 0.771 0.617
F 2a 0.520 0.588 0.498
F 2a 0.976 0.861 0.403
Rb has 7 or 8 F at 2.61–3.14 Å; K has 6 F at 2.51–2.76 Å; Ca has 6 to 8 F at 2.18–2.63 Å; Au has 2 F at 2.00–2.02 Å.
By those neighbours, the Rb polyhedra share corners, edges and faces with one another and form chains; the K polyhedra share edges with one another and form chains; the Ca polyhedra share corners, edges and faces with one another and form a three-dimensional network; no two Au share an anion. All the bonds between cations and anions together form a three-dimensional network.

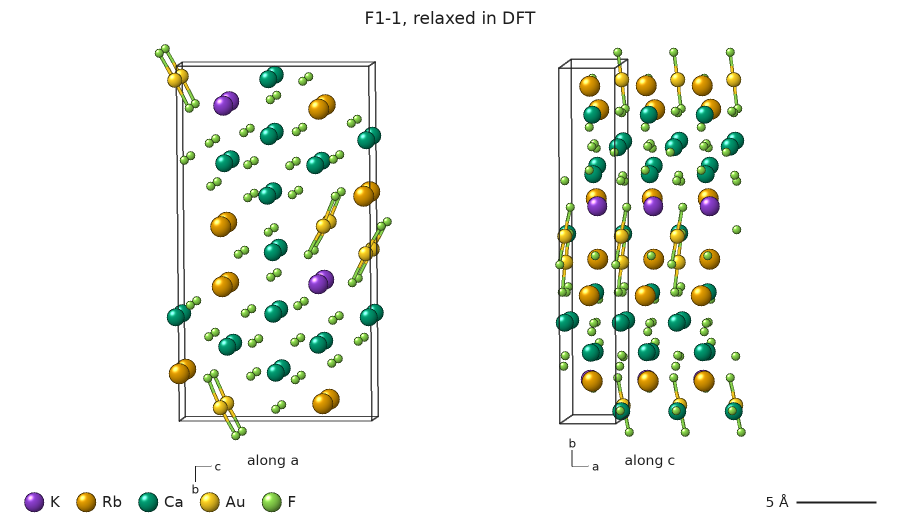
F1-1, relaxed in DFT, seen along a (left) and along c (right), with its conventional cell outlined. The bonds of Rb, K and Ca are left out.

Volume 16.05 Å³/atom. Energy 0.0 meV/atom above DFT's lowest, where the learned potential had 0.0 above its own lowest of these.
On the final k-mesh, 7×2×1, the largest force is 0.018 eV/Å.
The gap is 2.89 eV, and the smallest direct one 3.42 eV.
The valence top lies at k = (0.429, 0.500, 0.000) in the calculated cell's axes, and is, by the weights at the k-mesh's own edge, 74% Au d, 15% F p and 10% Au s, 2-fold degenerate or nearly so. Its inverse masses along x, y and z, as a mean over those bands, are 0.77, -0.01 and 0.01 per electron mass.
The conduction bottom lies at k = (0.000, 0.000, 0.000) in the calculated cell's axes, and is, by the weights at the k-mesh's own edge, 48% Au d, 28% F p, 10% Au s and 5% F s. Its inverse masses along x, y and z are 0.39, 0.21 and 0.14 per electron mass.
The relaxation and the bands in r²SCAN+rVV10 took 8709 s on 16 CPU cores (AMD EPYC).
In our DFT code, on that code's own k-mesh, r²SCAN without rVV10 gives a gap of 2.96 eV and the hybrid with 41.5% exact exchange 6.34 eV. That share is 1/ε∞, with ε∞ = 2.41 from r²SCAN's linear response for this state. Adding the shift gives 6.26 eV.
The bands nearest the valence top, in eV from it:
Γ: -1.20 -1.20 -1.13 -1.13 -1.09 -1.09 -0.54 -0.54 2.89 2.91 3.67 3.68 4.69 4.76 5.78 6.10
Z: -1.20 -1.20 -1.13 -1.13 -1.09 -1.09 -0.54 -0.54 2.90 2.90 3.67 3.67 4.72 4.72 5.92 5.92
D: -1.20 -1.20 -1.13 -1.13 -1.09 -1.09 -0.54 -0.54 2.91 2.91 3.63 3.63 4.83 4.83 5.80 5.80
B: -1.20 -1.20 -1.14 -1.13 -1.09 -1.09 -0.54 -0.54 2.90 2.92 3.62 3.63 4.80 4.85 5.74 5.87
A: -1.13 -1.13 -1.07 -1.07 -0.41 -0.41 0.07 0.07 3.95 3.95 4.28 4.28 5.24 5.24 5.32 5.32
E: -1.13 -1.13 -1.07 -1.07 -0.41 -0.41 0.07 0.07 3.95 3.95 4.28 4.28 5.24 5.24 5.32 5.32
C_2: -1.13 -1.13 -1.07 -1.07 -0.41 -0.41 0.07 0.07 3.95 3.95 4.28 4.28 5.25 5.25 5.33 5.33
Y_2: -1.13 -1.13 -1.07 -1.07 -0.41 -0.41 0.07 0.07 3.95 3.95 4.28 4.28 5.25 5.25 5.33 5.33
0.2 of the way from Γ to Z: -1.20 -1.20 -1.13 -1.13 -1.09 -1.09 -0.54 -0.54 2.89 2.91 3.67 3.68 4.69 4.76 5.79 6.09
0.4 of the way from Γ to Z: -1.20 -1.20 -1.13 -1.13 -1.09 -1.09 -0.54 -0.54 2.89 2.91 3.67 3.68 4.69 4.75 5.80 6.06
0.6 of the way from Γ to Z: -1.20 -1.20 -1.13 -1.13 -1.09 -1.09 -0.54 -0.54 2.89 2.91 3.67 3.68 4.70 4.75 5.83 6.02
0.8 of the way from Γ to Z: -1.20 -1.20 -1.13 -1.13 -1.09 -1.09 -0.54 -0.54 2.90 2.90 3.67 3.68 4.71 4.74 5.87 5.97
0.2 of the way from Z to D: -1.20 -1.20 -1.13 -1.13 -1.09 -1.09 -0.54 -0.54 2.90 2.90 3.67 3.67 4.73 4.73 5.91 5.91
0.4 of the way from Z to D: -1.20 -1.20 -1.13 -1.13 -1.09 -1.09 -0.54 -0.54 2.90 2.90 3.66 3.66 4.76 4.76 5.89 5.89
0.6 of the way from Z to D: -1.20 -1.20 -1.13 -1.13 -1.09 -1.09 -0.54 -0.54 2.91 2.91 3.64 3.64 4.79 4.79 5.85 5.85
0.8 of the way from Z to D: -1.20 -1.20 -1.13 -1.13 -1.09 -1.09 -0.54 -0.54 2.91 2.91 3.63 3.63 4.82 4.82 5.81 5.81
0.2 of the way from D to B: -1.20 -1.20 -1.13 -1.13 -1.09 -1.09 -0.54 -0.54 2.91 2.91 3.62 3.63 4.82 4.83 5.78 5.82
0.4 of the way from D to B: -1.20 -1.20 -1.13 -1.13 -1.09 -1.09 -0.54 -0.54 2.91 2.91 3.62 3.63 4.81 4.84 5.76 5.84
0.6 of the way from D to B: -1.20 -1.20 -1.13 -1.13 -1.09 -1.09 -0.54 -0.54 2.90 2.91 3.62 3.63 4.81 4.84 5.75 5.85
0.8 of the way from D to B: -1.20 -1.20 -1.13 -1.13 -1.09 -1.09 -0.54 -0.54 2.90 2.92 3.62 3.63 4.80 4.85 5.74 5.87
0.2 of the way from B to Γ: -1.20 -1.20 -1.13 -1.13 -1.09 -1.09 -0.54 -0.54 2.90 2.92 3.62 3.64 4.79 4.84 5.76 5.89
0.4 of the way from B to Γ: -1.20 -1.20 -1.13 -1.13 -1.09 -1.09 -0.54 -0.54 2.90 2.92 3.64 3.65 4.76 4.82 5.79 5.93
0.6 of the way from B to Γ: -1.20 -1.20 -1.13 -1.13 -1.09 -1.09 -0.54 -0.54 2.89 2.91 3.65 3.66 4.72 4.79 5.80 6.00
0.8 of the way from B to Γ: -1.20 -1.20 -1.13 -1.13 -1.09 -1.09 -0.54 -0.54 2.89 2.91 3.66 3.68 4.70 4.77 5.79 6.07
0.2 of the way from Γ to A: -1.22 -1.22 -1.14 -1.14 -1.10 -1.10 -0.52 -0.51 2.93 2.95 3.70 3.72 4.85 4.91 5.97 6.22
0.4 of the way from Γ to A: -1.26 -1.26 -1.16 -1.16 -1.11 -1.11 -0.44 -0.44 3.05 3.06 3.82 3.83 5.28 5.32 6.45 6.56
0.6 of the way from Γ to A: -1.30 -1.29 -1.18 -1.18 -1.11 -1.11 -0.29 -0.29 3.23 3.23 4.05 4.05 5.83 5.83 6.63 6.66
0.8 of the way from Γ to A: -1.15 -1.15 -1.12 -1.12 -0.70 -0.70 -0.06 -0.06 3.51 3.52 4.48 4.48 5.20 5.20 6.36 6.37
0.2 of the way from A to E: -1.13 -1.13 -1.07 -1.07 -0.41 -0.41 0.07 0.07 3.95 3.95 4.28 4.28 5.24 5.24 5.32 5.32
0.4 of the way from A to E: -1.13 -1.13 -1.07 -1.07 -0.41 -0.41 0.07 0.07 3.95 3.95 4.28 4.28 5.24 5.24 5.32 5.32
0.6 of the way from A to E: -1.13 -1.13 -1.07 -1.07 -0.41 -0.41 0.07 0.07 3.95 3.95 4.28 4.28 5.24 5.24 5.32 5.32
0.8 of the way from A to E: -1.13 -1.13 -1.07 -1.07 -0.41 -0.41 0.07 0.07 3.95 3.95 4.28 4.28 5.24 5.24 5.32 5.32
0.2 of the way from E to Z: -1.15 -1.15 -1.12 -1.12 -0.70 -0.70 -0.06 -0.06 3.52 3.52 4.48 4.48 5.20 5.20 6.36 6.36
0.4 of the way from E to Z: -1.30 -1.30 -1.18 -1.18 -1.11 -1.11 -0.29 -0.29 3.23 3.23 4.05 4.05 5.83 5.83 6.65 6.65
0.6 of the way from E to Z: -1.26 -1.26 -1.16 -1.16 -1.11 -1.11 -0.44 -0.44 3.06 3.06 3.83 3.83 5.30 5.30 6.50 6.50
0.8 of the way from E to Z: -1.22 -1.22 -1.14 -1.14 -1.10 -1.10 -0.51 -0.51 2.94 2.94 3.71 3.71 4.88 4.88 6.09 6.09
0.2 of the way from Z to C_2: -1.22 -1.22 -1.14 -1.14 -1.10 -1.10 -0.51 -0.51 2.94 2.94 3.71 3.71 4.87 4.87 6.09 6.09
0.4 of the way from Z to C_2: -1.26 -1.26 -1.16 -1.16 -1.11 -1.11 -0.44 -0.44 3.06 3.06 3.84 3.84 5.28 5.28 6.53 6.53
0.6 of the way from Z to C_2: -1.30 -1.30 -1.18 -1.18 -1.11 -1.11 -0.29 -0.29 3.23 3.23 4.06 4.06 5.81 5.81 6.65 6.65
0.8 of the way from Z to C_2: -1.14 -1.14 -1.12 -1.12 -0.70 -0.70 -0.06 -0.06 3.51 3.51 4.49 4.49 5.20 5.20 6.38 6.38
0.2 of the way from C_2 to Y_2: -1.13 -1.13 -1.07 -1.07 -0.41 -0.41 0.07 0.07 3.95 3.95 4.28 4.28 5.25 5.25 5.33 5.33
0.4 of the way from C_2 to Y_2: -1.13 -1.13 -1.07 -1.07 -0.41 -0.41 0.07 0.07 3.95 3.95 4.28 4.28 5.25 5.25 5.33 5.33
0.6 of the way from C_2 to Y_2: -1.13 -1.13 -1.07 -1.07 -0.41 -0.41 0.07 0.07 3.95 3.95 4.28 4.28 5.25 5.25 5.33 5.33
0.8 of the way from C_2 to Y_2: -1.13 -1.13 -1.07 -1.07 -0.41 -0.41 0.07 0.07 3.95 3.95 4.28 4.28 5.25 5.25 5.33 5.33
0.2 of the way from Y_2 to Γ: -1.14 -1.14 -1.12 -1.12 -0.70 -0.70 -0.06 -0.06 3.51 3.51 4.49 4.49 5.20 5.20 6.37 6.38
0.4 of the way from Y_2 to Γ: -1.30 -1.29 -1.18 -1.18 -1.11 -1.11 -0.29 -0.29 3.23 3.23 4.06 4.07 5.81 5.82 6.64 6.67
0.6 of the way from Y_2 to Γ: -1.26 -1.26 -1.16 -1.16 -1.11 -1.11 -0.44 -0.44 3.05 3.06 3.83 3.84 5.26 5.30 6.46 6.57
0.8 of the way from Y_2 to Γ: -1.22 -1.22 -1.14 -1.14 -1.10 -1.10 -0.52 -0.51 2.93 2.95 3.71 3.72 4.84 4.91 5.97 6.25
The density of states per eV and atom, smeared by 0.1 eV, against the energy in eV from the valence top. An orbital's share counts only what lies in the atoms' spheres. Energies with no states are left out. Columns: total, F p, K d, Ca d, Rb d, Au d.
-6.6: 0.15 0.09 0.00 0.00 0.00 0.03
-6.4: 0.24 0.14 0.00 0.00 0.00 0.05
-6.2: 0.26 0.14 0.00 0.00 0.00 0.06
-6.0: 0.02 0.01 0.00 0.00 0.00 0.00
-5.2: 0.06 0.03 0.00 0.00 0.00 0.01
-5.0: 0.49 0.32 0.00 0.00 0.00 0.06
-4.8: 0.52 0.34 0.00 0.00 0.00 0.04
-4.6: 0.96 0.62 0.00 0.01 0.00 0.09
-4.4: 1.30 0.90 0.00 0.02 0.00 0.06
-4.2: 0.68 0.49 0.00 0.01 0.00 0.01
-4.0: 1.04 0.76 0.00 0.02 0.00 0.01
-3.8: 1.27 0.92 0.00 0.02 0.00 0.01
-3.6: 1.43 1.06 0.00 0.02 0.00 0.01
-3.4: 1.53 1.15 0.00 0.03 0.00 0.01
-3.2: 1.25 0.95 0.00 0.02 0.00 0.01
-3.0: 1.30 0.99 0.00 0.02 0.00 0.01
-2.8: 1.60 1.23 0.00 0.02 0.00 0.03
-2.6: 1.59 1.21 0.00 0.02 0.00 0.04
-2.4: 1.27 0.87 0.00 0.01 0.00 0.14
-2.2: 0.92 0.49 0.00 0.01 0.00 0.24
-2.0: 0.62 0.32 0.00 0.00 0.00 0.18
-1.8: 0.55 0.27 0.00 0.00 0.00 0.19
-1.6: 0.31 0.06 0.00 0.00 0.00 0.21
-1.4: 0.57 0.10 0.00 0.00 0.00 0.40
-1.2: 0.74 0.16 0.00 0.00 0.00 0.52
-1.0: 0.26 0.06 0.00 0.00 0.00 0.18
-0.8: 0.01 0.00 0.00 0.00 0.00 0.01
-0.6: 0.15 0.01 0.00 0.00 0.00 0.09
-0.4: 0.14 0.02 0.00 0.00 0.00 0.09
-0.2: 0.05 0.01 0.00 0.00 0.00 0.03
0.0: 0.08 0.01 0.00 0.00 0.00 0.05
0.2: 0.01 0.00 0.00 0.00 0.00 0.01
2.8: 0.04 0.01 0.00 0.00 0.00 0.01
3.0: 0.11 0.02 0.00 0.00 0.00 0.04
3.2: 0.08 0.02 0.00 0.00 0.00 0.02
3.4: 0.02 0.00 0.00 0.00 0.00 0.00
3.6: 0.14 0.02 0.00 0.00 0.00 0.03
3.8: 0.10 0.02 0.00 0.00 0.00 0.02
4.0: 0.08 0.01 0.00 0.00 0.00 0.01
4.2: 0.01 0.00 0.00 0.00 0.00 0.00
4.6: 0.08 0.01 0.00 0.00 0.00 0.01
4.8: 0.11 0.01 0.00 0.00 0.00 0.01
5.0: 0.10 0.01 0.00 0.00 0.00 0.01
5.2: 0.03 0.00 0.00 0.00 0.00 0.00
5.6: 0.03 0.00 0.00 0.00 0.00 0.00
5.8: 0.10 0.01 0.00 0.00 0.00 0.00
6.0: 0.10 0.01 0.00 0.00 0.00 0.00
6.2: 0.11 0.01 0.00 0.01 0.00 0.00
6.4: 0.08 0.01 0.00 0.02 0.00 0.00
6.6: 0.30 0.02 0.00 0.09 0.00 0.00
6.8: 0.41 0.03 0.00 0.14 0.01 0.00
7.0: 0.46 0.03 0.00 0.19 0.01 0.00
7.2: 0.57 0.04 0.00 0.25 0.02 0.00
7.4: 0.64 0.04 0.00 0.28 0.02 0.00
7.6: 0.72 0.04 0.01 0.32 0.03 0.00
7.8: 0.78 0.04 0.01 0.37 0.03 0.00
8.0: 0.90 0.04 0.01 0.46 0.04 0.00
8.2: 0.95 0.04 0.01 0.51 0.05 0.00
8.4: 0.93 0.04 0.01 0.49 0.05 0.00
8.6: 1.00 0.04 0.01 0.53 0.06 0.00
8.8: 0.80 0.03 0.02 0.38 0.06 0.00
9.0: 0.73 0.03 0.02 0.33 0.06 0.00
9.2: 0.79 0.04 0.02 0.39 0.06 0.00
9.4: 0.80 0.04 0.02 0.42 0.06 0.00
9.6: 0.85 0.05 0.02 0.46 0.06 0.00
9.8: 0.95 0.07 0.02 0.54 0.07 0.00
10.0: 0.93 0.07 0.03 0.46 0.09 0.00
10.2: 0.67 0.05 0.05 0.27 0.07 0.00
10.4: 0.62 0.04 0.05 0.20 0.08 0.00
10.6: 0.59 0.04 0.06 0.13 0.10 0.00
10.8: 0.58 0.04 0.06 0.10 0.12 0.00
11.0: 0.49 0.03 0.06 0.08 0.10 0.00
11.2: 0.47 0.03 0.06 0.06 0.10 0.00
11.4: 0.40 0.02 0.06 0.05 0.09 0.00
11.6: 0.49 0.03 0.07 0.05 0.11 0.00
11.8: 0.39 0.02 0.06 0.03 0.08 0.00
12.0: 0.37 0.02 0.06 0.03 0.09 0.00

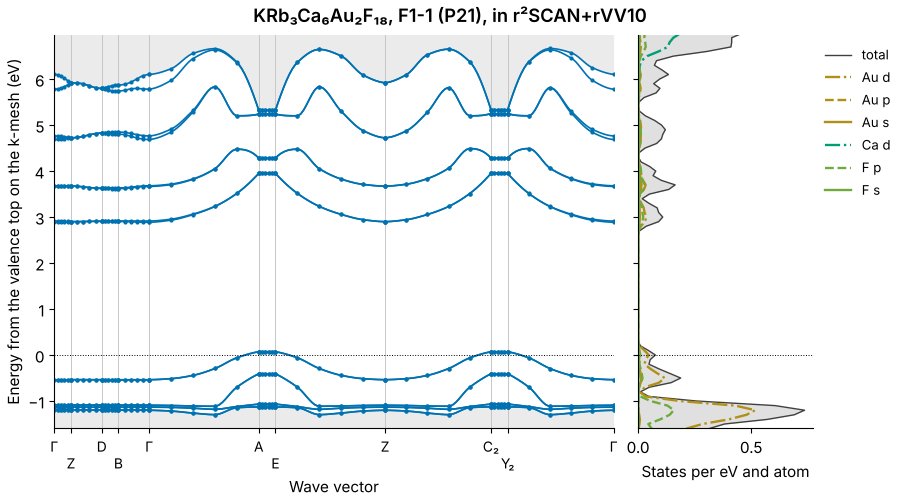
Bands and density of states of F1-1, in its cell of 60 atoms. The gap is 2.89 eV on the k-mesh, which misses an edge, and 2.81 eV along this path. On the mesh the valence top has most weight on Au d, and the conduction bottom on Au d. Dots are calculated levels and lines join them in order of energy; only 16 bands round the valence top were kept, and any others lie in the grey areas.

F1-10, an ordering of polymorph F1, has 60 atoms in the cell that was calculated.
Its relaxation, from the learned potential's structure, with the volume in Å³/atom, the pressure in GPa, the largest force in eV/Å and the energy in meV/atom above the last step's:
16.232 -0.27 0.305 +0.74
15.910 +0.83 0.316 +0.81
16.079 -0.03 0.023 0.00
Relaxed:
P1; a 3.536, b 12.183, c 22.401, α 89.8, β 89.9, γ 88.5
K 0.735 0.016 0.941
K 0.865 0.024 0.607
Rb 0.718 0.755 0.863
Rb 0.726 0.527 0.614
Rb 0.750 0.531 0.445
Rb 0.766 0.789 0.363
Rb 0.762 0.015 0.112
Rb 0.591 0.528 0.101
Ca 0.696 0.769 0.703
Ca 0.230 0.014 0.775
Ca 0.218 0.487 0.777
Ca 0.726 0.251 0.856
Ca 0.265 0.279 0.523
Ca 0.742 0.263 0.689
Ca 0.796 0.778 0.205
Ca 0.269 0.054 0.279
Ca 0.263 0.528 0.274
Ca 0.762 0.290 0.356
Ca 0.222 0.253 0.021
Ca 0.744 0.276 0.189
Au 0.339 0.792 0.529
Au 0.170 0.520 0.945
Au 0.302 0.016 0.451
Au 0.126 0.772 0.027
F 0.246 0.458 0.530
F 0.352 0.092 0.530
F 0.231 0.392 0.683
F 0.232 0.134 0.870
F 0.732 0.961 0.833
F 0.254 0.152 0.673
F 0.721 0.249 0.959
F 0.234 0.588 0.864
F 0.730 0.953 0.711
F 0.198 0.676 0.662
F 0.727 0.371 0.772
F 0.211 0.808 0.766
F 0.710 0.598 0.756
F 0.228 0.844 0.949
F 0.426 0.862 0.609
F 0.737 0.152 0.770
F 0.764 0.273 0.587
F 0.218 0.366 0.859
F 0.107 0.439 0.023
F 0.241 0.074 0.023
F 0.232 0.385 0.171
F 0.270 0.175 0.360
F 0.250 0.955 0.368
F 0.256 0.147 0.183
F 0.765 0.287 0.460
F 0.760 0.582 0.331
F 0.778 0.942 0.261
F 0.294 0.874 0.167
F 0.751 0.389 0.269
F 0.282 0.734 0.266
F 0.774 0.591 0.210
F 0.256 0.714 0.452
F 0.018 0.705 0.106
F 0.760 0.170 0.273
F 0.722 0.257 0.086
F 0.256 0.406 0.369
Rb has 6 to 8 F at 2.60–3.15 Å (uncounted ones from 3.23); K has 7 or 8 F at 2.52–3.02 Å (uncounted ones from 3.08); Ca has 6 to 8 F at 2.18–2.59 Å; Au has 2 F at 1.99–2.02 Å.
By those neighbours, the Rb polyhedra share corners, edges and faces with one another and form chains; the K polyhedra share faces with one another and form chains; the Ca polyhedra share corners, edges and faces with one another and form a three-dimensional network; no two Au share an anion. All the bonds between cations and anions together form a three-dimensional network.

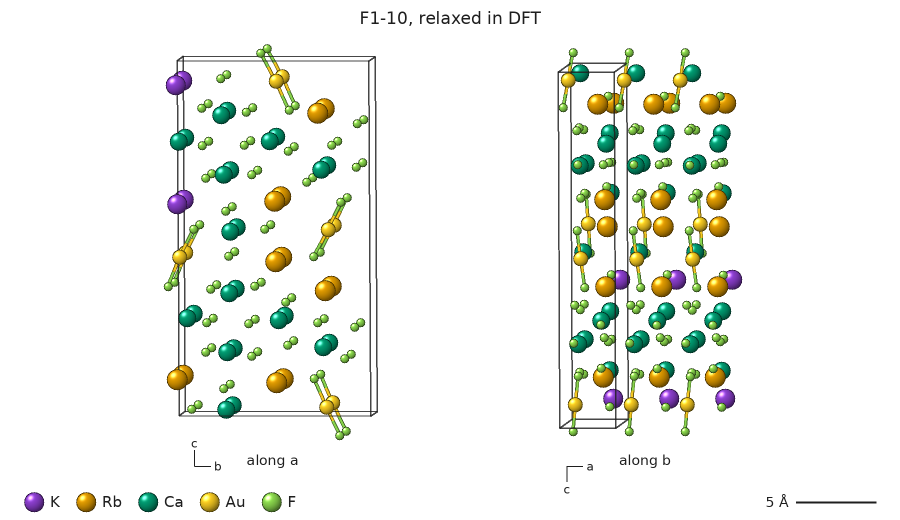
F1-10, relaxed in DFT, seen along a (left) and along b (right), with its conventional cell outlined. The bonds of Rb, K and Ca are left out.

Volume 16.08 Å³/atom. Energy +0.9 meV/atom above DFT's lowest, where the learned potential had +0.5 above its own lowest of these.
On the final k-mesh, 7×2×1, the largest force is 0.022 eV/Å.
The gap is 2.89 eV, and the smallest direct one 3.45 eV.
The valence top lies at k = (0.429, 0.500, 0.000) in the calculated cell's axes, and is, by the weights at the k-mesh's own edge, 74% Au d, 15% F p and 10% Au s. Its inverse masses along x, y and z are 0.81, 0.01 and 0.00 per electron mass.
The conduction bottom lies at k = (0.000, 0.000, 0.000) in the calculated cell's axes, and is, by the weights at the k-mesh's own edge, 48% Au d, 28% F p, 9% Au s, 5% F s and 3% Rb s. Its inverse masses along x, y and z are 0.40, 0.09 and 0.09 per electron mass.
The relaxation and the bands in r²SCAN+rVV10 took 8287 s on 16 CPU cores (AMD EPYC).
In our DFT code, on that code's own k-mesh, r²SCAN without rVV10 gives a gap of 2.98 eV and the hybrid with 41.5% exact exchange 6.33 eV. That share is 1/ε∞, with ε∞ = 2.41 from r²SCAN's linear response for F1-1, since this one's own ε∞ wasn't calculated. Adding the shift gives 6.24 eV.
The density of states per eV and atom, smeared by 0.1 eV, against the energy in eV from the valence top. An orbital's share counts only what lies in the atoms' spheres. Energies with no states are left out. Columns: total, F p, Ca d, Rb d, Au d.
-6.8: 0.01 0.01 0.00 0.00 0.00
-6.6: 0.20 0.11 0.00 0.00 0.04
-6.4: 0.28 0.16 0.00 0.00 0.06
-6.2: 0.17 0.10 0.00 0.00 0.04
-6.0: 0.01 0.00 0.00 0.00 0.00
-5.2: 0.07 0.04 0.00 0.00 0.01
-5.0: 0.50 0.32 0.00 0.00 0.06
-4.8: 0.57 0.37 0.00 0.00 0.06
-4.6: 0.98 0.64 0.01 0.00 0.09
-4.4: 1.17 0.82 0.02 0.00 0.05
-4.2: 0.68 0.49 0.01 0.00 0.01
-4.0: 1.03 0.75 0.02 0.00 0.01
-3.8: 1.25 0.91 0.02 0.00 0.01
-3.6: 1.42 1.05 0.02 0.00 0.01
-3.4: 1.56 1.17 0.03 0.00 0.01
-3.2: 1.25 0.94 0.02 0.00 0.01
-3.0: 1.23 0.94 0.02 0.00 0.01
-2.8: 1.67 1.29 0.02 0.00 0.02
-2.6: 1.59 1.22 0.02 0.00 0.04
-2.4: 1.27 0.89 0.01 0.00 0.12
-2.2: 0.91 0.51 0.01 0.00 0.23
-2.0: 0.70 0.32 0.00 0.00 0.24
-1.8: 0.58 0.26 0.00 0.00 0.22
-1.6: 0.27 0.04 0.00 0.00 0.19
-1.4: 0.57 0.10 0.00 0.00 0.40
-1.2: 0.79 0.18 0.00 0.00 0.55
-1.0: 0.18 0.04 0.00 0.00 0.13
-0.8: 0.07 0.01 0.00 0.00 0.04
-0.6: 0.16 0.02 0.00 0.00 0.10
-0.4: 0.09 0.01 0.00 0.00 0.05
-0.2: 0.06 0.01 0.00 0.00 0.03
0.0: 0.04 0.01 0.00 0.00 0.03
0.2: 0.01 0.00 0.00 0.00 0.00
2.8: 0.03 0.01 0.00 0.00 0.01
3.0: 0.11 0.02 0.00 0.00 0.04
3.2: 0.09 0.02 0.00 0.00 0.03
3.4: 0.03 0.01 0.00 0.00 0.01
3.6: 0.12 0.02 0.00 0.00 0.03
3.8: 0.12 0.02 0.00 0.00 0.03
4.0: 0.07 0.01 0.00 0.00 0.01
4.2: 0.01 0.00 0.00 0.00 0.00
4.4: 0.02 0.00 0.00 0.00 0.00
4.6: 0.08 0.01 0.00 0.00 0.01
4.8: 0.10 0.01 0.00 0.00 0.01
5.0: 0.11 0.01 0.00 0.00 0.01
5.2: 0.02 0.00 0.00 0.00 0.00
5.6: 0.05 0.00 0.00 0.00 0.00
5.8: 0.10 0.01 0.00 0.00 0.00
6.0: 0.08 0.01 0.00 0.00 0.00
6.2: 0.09 0.00 0.01 0.00 0.00
6.4: 0.09 0.01 0.01 0.00 0.00
6.6: 0.31 0.02 0.08 0.01 0.00
6.8: 0.39 0.03 0.13 0.01 0.00
7.0: 0.48 0.03 0.19 0.01 0.00
7.2: 0.60 0.04 0.27 0.02 0.00
7.4: 0.62 0.04 0.27 0.02 0.00
7.6: 0.67 0.04 0.30 0.03 0.00
7.8: 0.79 0.04 0.37 0.04 0.00
8.0: 0.91 0.04 0.46 0.04 0.00
8.2: 0.97 0.04 0.51 0.05 0.00
8.4: 0.96 0.04 0.50 0.06 0.00
8.6: 0.95 0.04 0.51 0.06 0.00

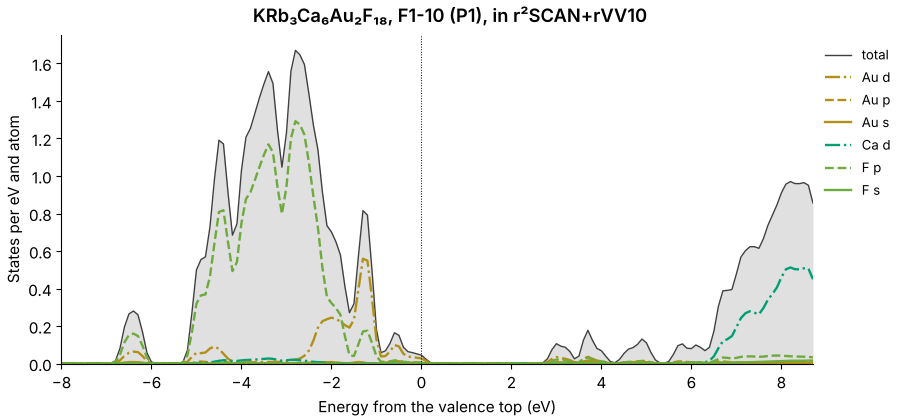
Density of states of F1-10, smeared by 0.1 eV. The gap on the k-mesh is 2.89 eV. The valence top has most weight on Au d, and the conduction bottom on Au d. No bands along a path were calculated for this cell of 60 atoms.

F1-15, an ordering of polymorph F1, has 60 atoms in the cell that was calculated.
Its relaxation, from the learned potential's structure, with the volume in Å³/atom, the pressure in GPa, the largest force in eV/Å and the energy in meV/atom above the last step's:
16.255 -0.27 0.288 +0.69
15.932 +0.78 0.297 +0.75
16.099 -0.07 0.025 0.00
Relaxed:
P1; a 3.538, b 12.195, c 22.395, α 90.0, β 90.0, γ 91.7
K 0.269 0.017 0.058
K 0.250 0.526 0.558
Rb 0.287 0.754 0.134
Rb 0.104 0.013 0.397
Rb 0.277 0.529 0.388
Rb 0.233 0.788 0.634
Rb 0.242 0.014 0.888
Rb 0.408 0.528 0.897
Ca 0.314 0.764 0.293
Ca 0.781 0.012 0.224
Ca 0.787 0.487 0.222
Ca 0.279 0.250 0.145
Ca 0.737 0.290 0.479
Ca 0.259 0.266 0.312
Ca 0.206 0.778 0.793
Ca 0.733 0.054 0.722
Ca 0.739 0.530 0.723
Ca 0.241 0.292 0.645
Ca 0.782 0.252 0.979
Ca 0.261 0.276 0.812
Au 0.641 0.769 0.471
Au 0.833 0.518 0.053
Au 0.684 0.024 0.553
Au 0.875 0.772 0.971
F 0.756 0.469 0.477
F 0.620 0.105 0.475
F 0.772 0.395 0.317
F 0.773 0.133 0.131
F 0.277 0.960 0.166
F 0.745 0.158 0.330
F 0.283 0.247 0.042
F 0.770 0.587 0.133
F 0.292 0.950 0.289
F 0.812 0.668 0.331
F 0.277 0.371 0.227
F 0.801 0.808 0.231
F 0.296 0.599 0.238
F 0.776 0.845 0.049
F 0.530 0.836 0.392
F 0.267 0.151 0.231
F 0.237 0.288 0.414
F 0.787 0.364 0.141
F 0.894 0.438 0.975
F 0.763 0.073 0.977
F 0.776 0.384 0.830
F 0.733 0.178 0.641
F 0.750 0.955 0.633
F 0.748 0.147 0.817
F 0.236 0.295 0.542
F 0.243 0.582 0.666
F 0.224 0.942 0.738
F 0.709 0.875 0.831
F 0.254 0.391 0.731
F 0.720 0.734 0.731
F 0.228 0.592 0.788
F 0.744 0.697 0.549
F 0.981 0.705 0.891
F 0.243 0.171 0.727
F 0.282 0.254 0.914
F 0.747 0.409 0.631
Rb has 6 to 8 F at 2.62–2.99 Å; K has 8 F at 2.51–2.84 Å; Ca has 6 to 8 F at 2.18–2.55 Å; Au has 2 F at 1.99–2.01 Å.
By those neighbours, the Rb polyhedra share edges and faces with one another and form chains; the K polyhedra share faces with one another and form chains; the Ca polyhedra share corners, edges and faces with one another and form a three-dimensional network; no two Au share an anion. All the bonds between cations and anions together form a three-dimensional network.

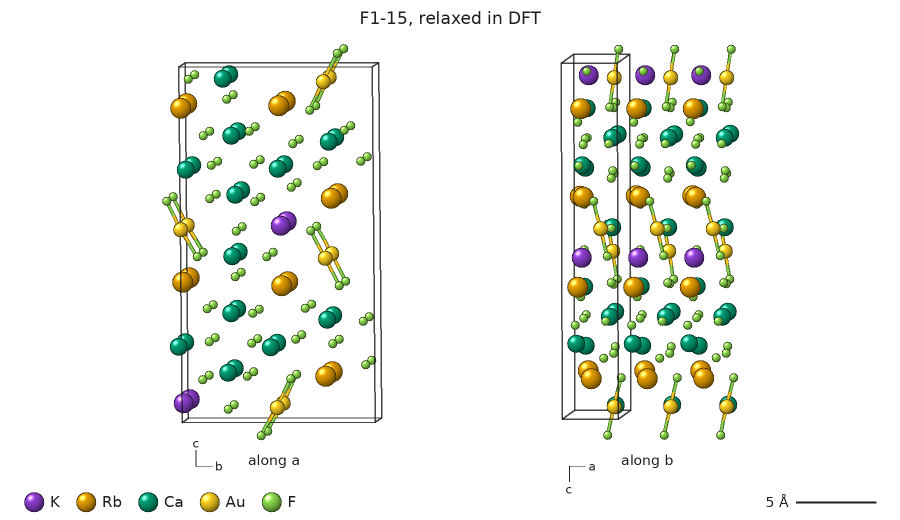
F1-15, relaxed in DFT, seen along a (left) and along b (right), with its conventional cell outlined. The bonds of Rb, K and Ca are left out.

Volume 16.10 Å³/atom. Energy +1.5 meV/atom above DFT's lowest, where the learned potential had +0.8 above its own lowest of these.
On the final k-mesh, 7×2×1, the largest force is 0.026 eV/Å.
The gap is 3.10 eV, and the smallest direct one 3.74 eV.
The valence top lies at k = (0.429, 0.500, 0.000) in the calculated cell's axes, and is, by the weights at the k-mesh's own edge, 73% Au d, 15% F p and 11% Au s, 2-fold degenerate or nearly so. Its inverse masses along x, y and z, as a mean over those bands, are 0.98, 0.02 and 0.00 per electron mass.
The conduction bottom lies at k = (0.000, 0.000, 0.000) in the calculated cell's axes, and is, by the weights at the k-mesh's own edge, 49% Au d, 28% F p, 9% Au s, 5% F s and 3% Rb s. Its inverse masses along x, y and z are 0.42, 0.14 and 0.24 per electron mass.
The relaxation and the bands in r²SCAN+rVV10 took 9025 s on 16 CPU cores (AMD EPYC).
In our DFT code, on that code's own k-mesh, r²SCAN without rVV10 gives a gap of 3.19 eV and the hybrid with 41.5% exact exchange 6.55 eV. That share is 1/ε∞, with ε∞ = 2.41 from r²SCAN's linear response for F1-1, since this one's own ε∞ wasn't calculated. Adding the shift gives 6.46 eV.
The density of states per eV and atom, smeared by 0.1 eV, against the energy in eV from the valence top. An orbital's share counts only what lies in the atoms' spheres. Energies with no states are left out. Columns: total, F p, Ca d, Rb d, Au d.
-6.6: 0.03 0.02 0.00 0.00 0.01
-6.4: 0.29 0.17 0.00 0.00 0.06
-6.2: 0.31 0.18 0.00 0.00 0.07
-6.0: 0.04 0.02 0.00 0.00 0.01
-5.0: 0.11 0.06 0.00 0.00 0.02
-4.8: 0.57 0.37 0.00 0.00 0.06
-4.6: 0.67 0.42 0.00 0.00 0.09
-4.4: 1.03 0.69 0.01 0.00 0.08
-4.2: 1.03 0.72 0.02 0.00 0.03
-4.0: 0.68 0.49 0.01 0.00 0.01
-3.8: 1.09 0.79 0.02 0.00 0.01
-3.6: 1.26 0.92 0.02 0.00 0.01
-3.4: 1.43 1.06 0.02 0.00 0.01
-3.2: 1.58 1.19 0.03 0.00 0.01
-3.0: 1.17 0.89 0.02 0.00 0.01
-2.8: 1.24 0.95 0.02 0.00 0.01
-2.6: 1.76 1.37 0.02 0.00 0.02
-2.4: 1.57 1.20 0.01 0.00 0.05
-2.2: 1.28 0.88 0.01 0.00 0.15
-2.0: 0.81 0.44 0.00 0.00 0.22
-1.8: 0.74 0.31 0.00 0.00 0.30
-1.6: 0.50 0.19 0.00 0.00 0.23
-1.4: 0.22 0.02 0.00 0.00 0.17
-1.2: 0.72 0.15 0.00 0.00 0.49
-1.0: 0.73 0.17 0.00 0.00 0.50
-0.8: 0.06 0.01 0.00 0.00 0.04
-0.6: 0.14 0.02 0.00 0.00 0.08
-0.4: 0.16 0.02 0.00 0.00 0.09
-0.2: 0.03 0.00 0.00 0.00 0.02
0.0: 0.08 0.01 0.00 0.00 0.05
0.2: 0.01 0.00 0.00 0.00 0.01
3.0: 0.03 0.01 0.00 0.00 0.01
3.2: 0.11 0.02 0.00 0.00 0.04
3.4: 0.08 0.02 0.00 0.00 0.02
3.6: 0.03 0.01 0.00 0.00 0.01
3.8: 0.15 0.03 0.00 0.00 0.03
4.0: 0.12 0.02 0.00 0.00 0.02
4.2: 0.05 0.01 0.00 0.00 0.01
4.6: 0.05 0.01 0.00 0.00 0.00
4.8: 0.08 0.01 0.00 0.00 0.01
5.0: 0.11 0.01 0.00 0.00 0.01
5.2: 0.09 0.01 0.00 0.00 0.00
5.6: 0.01 0.00 0.00 0.00 0.00
5.8: 0.08 0.01 0.00 0.00 0.00
6.0: 0.11 0.01 0.00 0.00 0.00
6.2: 0.06 0.00 0.00 0.00 0.00
6.4: 0.07 0.00 0.00 0.00 0.00
6.6: 0.11 0.01 0.02 0.00 0.00
6.8: 0.33 0.03 0.09 0.01 0.00
7.0: 0.37 0.03 0.12 0.01 0.00
7.2: 0.54 0.04 0.22 0.02 0.00
7.4: 0.61 0.04 0.28 0.02 0.00
7.6: 0.61 0.04 0.26 0.02 0.00
7.8: 0.64 0.04 0.29 0.03 0.00
8.0: 0.85 0.04 0.40 0.04 0.00
8.2: 0.93 0.04 0.47 0.05 0.00
8.4: 0.98 0.04 0.51 0.05 0.00
8.6: 0.99 0.04 0.52 0.06 0.00
8.8: 0.92 0.04 0.49 0.06 0.00
9.0: 0.71 0.03 0.36 0.04 0.00

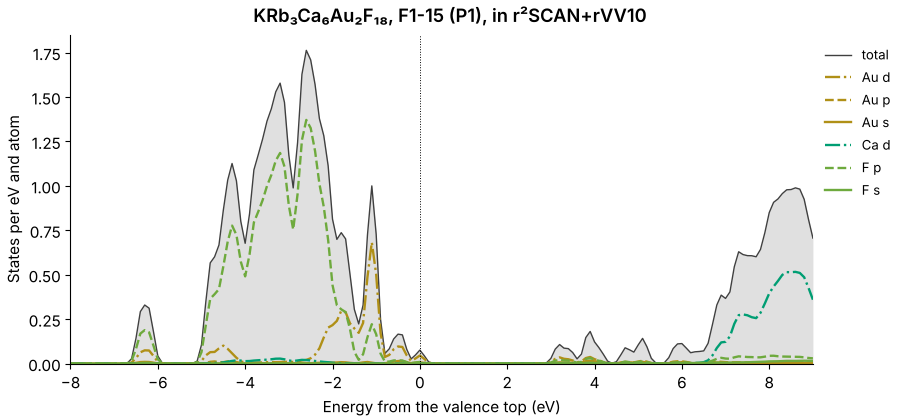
Density of states of F1-15, smeared by 0.1 eV. The gap on the k-mesh is 3.10 eV. The valence top has most weight on Au d, and the conduction bottom on Au d. No bands along a path were calculated for this cell of 60 atoms.

F1-26, an ordering of polymorph F1, has 60 atoms in the cell that was calculated.
Its relaxation, from the learned potential's structure, with the volume in Å³/atom, the pressure in GPa, the largest force in eV/Å and the energy in meV/atom above the last step's:
16.206 -0.03 0.540 +6.33
15.884 +1.07 0.548 +6.47
16.159 -0.12 0.372 +3.05
16.063 +0.20 0.161 +0.65
16.109 -0.08 0.135 +0.14
16.121 -0.08 0.126 +0.11
16.105 -0.05 0.031 0.00
Relaxed:
P1; a 3.533, b 12.203, c 22.420, α 90.4, β 90.1, γ 91.6
Rb 0.736 0.992 0.057
Rb 0.721 0.250 0.141
Rb 0.870 0.986 0.401
K 0.729 0.480 0.386
K 0.756 0.470 0.555
Rb 0.760 0.209 0.633
Rb 0.759 0.985 0.885
Rb 0.597 0.474 0.896
Ca 0.701 0.241 0.299
Ca 0.230 0.990 0.228
Ca 0.221 0.515 0.224
Ca 0.727 0.751 0.146
Ca 0.263 0.703 0.477
Ca 0.746 0.736 0.313
Ca 0.791 0.221 0.792
Ca 0.263 0.942 0.721
Ca 0.256 0.467 0.722
Ca 0.756 0.704 0.643
Ca 0.219 0.744 0.978
Ca 0.736 0.721 0.810
Au 0.342 0.232 0.471
Au 0.174 0.480 0.054
Au 0.302 0.971 0.553
Au 0.126 0.239 0.971
F 0.246 0.525 0.470
F 0.357 0.889 0.475
F 0.234 0.606 0.319
F 0.234 0.868 0.134
F 0.733 0.043 0.171
F 0.260 0.845 0.331
F 0.720 0.751 0.042
F 0.235 0.415 0.135
F 0.725 0.054 0.292
F 0.200 0.342 0.338
F 0.730 0.631 0.229
F 0.212 0.198 0.238
F 0.712 0.404 0.242
F 0.231 0.175 0.051
F 0.443 0.163 0.391
F 0.740 0.851 0.233
F 0.762 0.709 0.414
F 0.219 0.637 0.142
F 0.114 0.558 0.976
F 0.239 0.922 0.972
F 0.223 0.613 0.827
F 0.263 0.819 0.639
F 0.245 0.042 0.633
F 0.250 0.850 0.816
F 0.763 0.698 0.540
F 0.752 0.416 0.664
F 0.773 0.054 0.738
F 0.289 0.126 0.831
F 0.743 0.607 0.729
F 0.275 0.263 0.730
F 0.766 0.406 0.786
F 0.248 0.302 0.549
F 0.017 0.297 0.890
F 0.754 0.826 0.726
F 0.718 0.737 0.913
F 0.249 0.588 0.629
Rb has 7 or 8 F at 2.61–3.16 Å (uncounted ones from 3.25); K has 7 or 8 F at 2.53–2.86 Å; Ca has 6 to 8 F at 2.18–2.59 Å; Au has 2 F at 1.99–2.01 Å.
By those neighbours, the Rb polyhedra share corners, edges and faces with one another and form chains; the K polyhedra share corners, edges and faces with one another and form chains; the Ca polyhedra share corners, edges and faces with one another and form a three-dimensional network; no two Au share an anion. All the bonds between cations and anions together form a three-dimensional network.

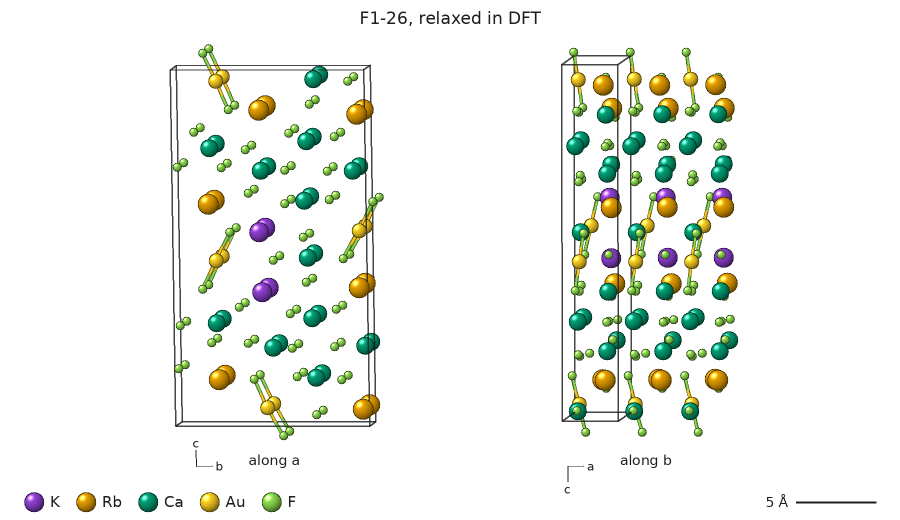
F1-26, relaxed in DFT, seen along a (left) and along b (right), with its conventional cell outlined. The bonds of Rb, K and Ca are left out.

Volume 16.10 Å³/atom. Energy +2.5 meV/atom above DFT's lowest, where the learned potential had +1.6 above its own lowest of these.
On the final k-mesh, 7×2×1, the largest force is 0.026 eV/Å.
The gap is 3.05 eV, and the smallest direct one 3.67 eV.
The valence top lies at k = (0.429, 0.500, 0.000) in the calculated cell's axes, and is, by the weights at the k-mesh's own edge, 73% Au d, 15% F p and 10% Au s. Its inverse masses along x, y and z are 0.93, 0.02 and 0.01 per electron mass.
The conduction bottom lies at k = (0.000, 0.000, 0.000) in the calculated cell's axes, and is, by the weights at the k-mesh's own edge, 49% Au d, 28% F p, 9% Au s, 5% F s and 4% Rb s. Its inverse masses along x, y and z are 0.41, 0.14 and 0.22 per electron mass.
The relaxation and the bands in r²SCAN+rVV10 took 18364 s on 16 CPU cores (AMD EPYC).
In our DFT code, on that code's own k-mesh, r²SCAN without rVV10 gives a gap of 3.14 eV and the hybrid with 41.5% exact exchange 6.51 eV. That share is 1/ε∞, with ε∞ = 2.41 from r²SCAN's linear response for F1-1, since this one's own ε∞ wasn't calculated. Adding the shift gives 6.42 eV.
The density of states per eV and atom, smeared by 0.1 eV, against the energy in eV from the valence top. An orbital's share counts only what lies in the atoms' spheres. Energies with no states are left out. Columns: total, Rb d, Au d, Ca d, F p.
-6.6: 0.08 0.00 0.02 0.00 0.05
-6.4: 0.32 0.00 0.07 0.00 0.18
-6.2: 0.26 0.00 0.06 0.00 0.14
-6.0: 0.01 0.00 0.00 0.00 0.01
-5.0: 0.23 0.00 0.03 0.00 0.14
-4.8: 0.61 0.00 0.06 0.00 0.40
-4.6: 0.79 0.00 0.09 0.01 0.50
-4.4: 1.13 0.00 0.07 0.01 0.77
-4.2: 0.88 0.00 0.02 0.02 0.63
-4.0: 0.75 0.00 0.00 0.01 0.55
-3.8: 1.17 0.00 0.01 0.02 0.85
-3.6: 1.31 0.00 0.01 0.02 0.96
-3.4: 1.45 0.00 0.01 0.03 1.08
-3.2: 1.52 0.00 0.01 0.03 1.14
-3.0: 1.08 0.00 0.01 0.02 0.82
-2.8: 1.51 0.00 0.02 0.02 1.17
-2.6: 1.69 0.00 0.02 0.02 1.32
-2.4: 1.39 0.00 0.06 0.01 1.04
-2.2: 1.18 0.00 0.18 0.01 0.77
-2.0: 0.70 0.00 0.21 0.00 0.35
-1.8: 0.72 0.00 0.28 0.00 0.31
-1.6: 0.44 0.00 0.22 0.00 0.15
-1.4: 0.25 0.00 0.19 0.00 0.03
-1.2: 0.90 0.00 0.61 0.00 0.19
-1.0: 0.49 0.00 0.34 0.00 0.11
-0.8: 0.05 0.00 0.03 0.00 0.01
-0.6: 0.14 0.00 0.08 0.00 0.02
-0.4: 0.14 0.00 0.08 0.00 0.02
-0.2: 0.03 0.00 0.02 0.00 0.00
0.0: 0.07 0.00 0.04 0.00 0.01
0.2: 0.01 0.00 0.00 0.00 0.00
3.0: 0.05 0.00 0.02 0.00 0.01
3.2: 0.10 0.00 0.03 0.00 0.02
3.4: 0.08 0.00 0.02 0.00 0.02
3.6: 0.03 0.00 0.01 0.00 0.01
3.8: 0.18 0.00 0.04 0.00 0.03
4.0: 0.10 0.00 0.02 0.00 0.02
4.2: 0.03 0.00 0.01 0.00 0.01
4.6: 0.07 0.00 0.01 0.00 0.01
4.8: 0.07 0.00 0.00 0.00 0.01
5.0: 0.13 0.00 0.01 0.00 0.01
5.2: 0.06 0.00 0.00 0.00 0.01
5.6: 0.02 0.00 0.00 0.00 0.00
5.8: 0.10 0.00 0.00 0.00 0.01
6.0: 0.10 0.00 0.00 0.00 0.01
6.2: 0.07 0.00 0.00 0.00 0.00
6.4: 0.07 0.00 0.00 0.01 0.00
6.6: 0.15 0.00 0.00 0.03 0.01
6.8: 0.39 0.01 0.00 0.12 0.03
7.0: 0.38 0.01 0.00 0.13 0.03
7.2: 0.59 0.02 0.00 0.25 0.04
7.4: 0.64 0.02 0.00 0.29 0.04
7.6: 0.58 0.02 0.00 0.25 0.03
7.8: 0.71 0.03 0.00 0.32 0.04
8.0: 0.86 0.04 0.00 0.42 0.04
8.2: 0.96 0.04 0.00 0.50 0.04
8.4: 0.98 0.05 0.00 0.51 0.04
8.6: 0.99 0.06 0.00 0.51 0.04
8.8: 0.87 0.05 0.00 0.46 0.03

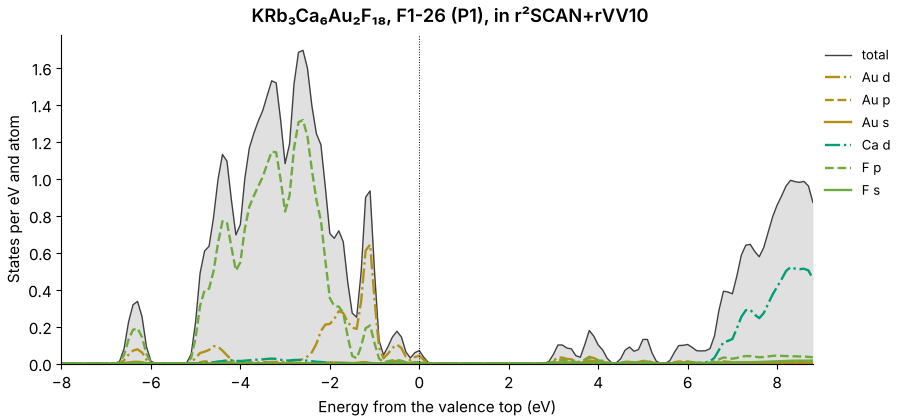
Density of states of F1-26, smeared by 0.1 eV. The gap on the k-mesh is 3.05 eV. The valence top has most weight on Au d, and the conduction bottom on Au d. No bands along a path were calculated for this cell of 60 atoms.

F1-SQS, a special quasirandom structure of polymorph F1, has 60 atoms in the cell that was calculated.
Relaxed:
P1; a 3.567, b 12.357, c 22.313, α 91.3, β 91.8, γ 90.8
K 0.206 0.070 0.571
K 0.220 0.028 0.880
Rb 0.209 0.990 0.051
Rb 0.874 0.737 0.461
Rb 0.167 0.741 0.137
Rb 0.191 0.031 0.401
Rb 0.276 0.514 0.381
Rb 0.075 0.699 0.971
Ca 0.264 0.762 0.299
Ca 0.729 0.001 0.225
Ca 0.733 0.473 0.224
Ca 0.221 0.234 0.145
Ca 0.723 0.286 0.483
Ca 0.227 0.256 0.312
Ca 0.199 0.799 0.785
Ca 0.705 0.072 0.727
Ca 0.634 0.564 0.711
Ca 0.195 0.309 0.652
Ca 0.729 0.245 0.977
Ca 0.222 0.288 0.817
Au 0.682 0.501 0.058
Au 0.972 0.530 0.559
Au 0.573 0.832 0.600
Au 0.605 0.543 0.862
F 0.798 0.473 0.475
F 0.705 0.108 0.488
F 0.742 0.383 0.319
F 0.715 0.120 0.134
F 0.217 0.947 0.168
F 0.722 0.154 0.334
F 0.234 0.235 0.042
F 0.654 0.572 0.140
F 0.241 0.947 0.289
F 0.781 0.665 0.343
F 0.231 0.359 0.229
F 0.740 0.797 0.238
F 0.241 0.581 0.250
F 0.626 0.802 0.044
F 0.360 0.827 0.394
F 0.221 0.141 0.233
F 0.222 0.287 0.418
F 0.725 0.348 0.143
F 0.723 0.430 0.978
F 0.719 0.067 0.965
F 0.733 0.385 0.851
F 0.695 0.187 0.639
F 0.734 0.970 0.642
F 0.717 0.165 0.818
F 0.228 0.284 0.547
F 0.128 0.587 0.644
F 0.208 0.974 0.751
F 0.726 0.887 0.834
F 0.252 0.407 0.741
F 0.670 0.757 0.724
F 0.144 0.616 0.767
F 0.406 0.707 0.549
F 0.483 0.700 0.872
F 0.207 0.189 0.728
F 0.221 0.242 0.915
F 0.693 0.414 0.648
Rb has 4 to 8 F at 2.59–3.10 Å (uncounted ones from 3.19); K has 7 or 8 F at 2.59–2.95 Å; Ca has 6 to 8 F at 2.19–2.54 Å; Au has 2 F at 1.97–2.06 Å.
By those neighbours, the Rb polyhedra share corners, edges and faces with one another and form chains; the K polyhedra share faces with one another and form chains; the Ca polyhedra share corners, edges and faces with one another and form a three-dimensional network; no two Au share an anion. All the bonds between cations and anions together form a three-dimensional network.
Volume 16.38 Å³/atom. Energy +44.1 meV/atom above DFT's lowest, where the learned potential had +44.0 above its own lowest of these.
On the final k-mesh, 7×2×1, the largest force is 0.021 eV/Å.
The gap is 2.92 eV, and the smallest direct one 3.50 eV.
The valence top lies at k = (0.429, 0.500, 0.000) in the calculated cell's axes, and is, by the weights at the k-mesh's own edge, 73% Au d, 17% F p and 8% Au s. Its inverse masses along x, y and z are 0.78, 0.02 and 0.00 per electron mass.
The conduction bottom lies at k = (0.000, 0.000, 0.000) in the calculated cell's axes, and is, by the weights at the k-mesh's own edge, 44% Au d, 24% F p, 13% Au s, 6% F s and 4% Rb s. Its inverse masses along x, y and z are 0.51, 0.49 and 0.12 per electron mass.
The relaxation and the bands in r²SCAN+rVV10 took 23815 s on 16 CPU cores (AMD EPYC).
In our DFT code, on that code's own k-mesh, r²SCAN without rVV10 gives a gap of 3.00 eV and the hybrid with 41.5% exact exchange 6.56 eV. That share is 1/ε∞, with ε∞ = 2.41 from r²SCAN's linear response for F1-1. Adding the shift gives 6.48 eV.

F2-1, one ordering of polymorph S23, has 30 atoms in the cell that was calculated.
Its relaxation, from the learned potential's structure, with the volume in Å³/atom, the pressure in GPa, the largest force in eV/Å and the energy in meV/atom above the last step's:
16.222 -0.28 0.288 +0.80
15.900 +0.82 0.290 +0.78
16.049 0.00 0.030 0.00
Relaxed:
P1; a 3.559, b 11.337, c 11.937, α 88.9, β 89.3, γ 89.1
K 0.788 0.278 0.761
Rb 0.799 0.121 0.020
Rb 0.818 0.796 0.018
Rb 0.763 0.775 0.533
Ca 0.757 0.576 0.759
Ca 0.275 0.453 0.016
Ca 0.275 0.446 0.499
Ca 0.781 0.293 0.263
Ca 0.283 0.961 0.275
Ca 0.779 0.626 0.268
Au 0.476 0.952 0.789
Au 0.282 0.102 0.543
F 0.262 0.945 0.467
F 0.304 0.955 0.093
F 0.273 0.638 0.395
F 0.286 0.270 0.144
F 0.780 0.342 0.962
F 0.283 0.660 0.153
F 0.780 0.086 0.267
F 0.295 0.263 0.606
F 0.762 0.582 0.948
F 0.255 0.633 0.648
F 0.778 0.460 0.380
F 0.267 0.461 0.813
F 0.770 0.453 0.611
F 0.294 0.114 0.827
F 0.683 0.787 0.774
F 0.780 0.465 0.156
F 0.785 0.832 0.284
F 0.278 0.285 0.379
Rb has 6 or 8 F at 2.59–3.03 Å; K has 8 F at 2.53–2.83 Å; Ca has 6 to 8 F at 2.18–2.56 Å; Au has 2 F at 1.99–2.02 Å.
By those neighbours, the Rb polyhedra share corners, edges and faces with one another and form chains; the K polyhedra share faces with one another and form chains; the Ca polyhedra share corners, edges and faces with one another and form a three-dimensional network; no two Au share an anion. All the bonds between cations and anions together form a three-dimensional network.

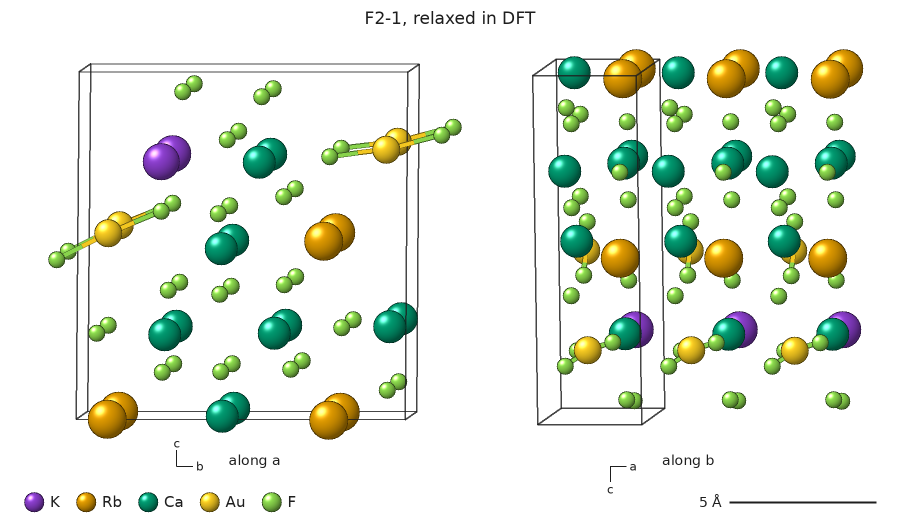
F2-1, relaxed in DFT, seen along a (left) and along b (right), with its conventional cell outlined. The bonds of Rb, K and Ca are left out.

Volume 16.05 Å³/atom. Energy +3.8 meV/atom above DFT's lowest, where the learned potential had +3.3 above its own lowest of these.
On the final k-mesh, 7×2×2, the largest force is 0.026 eV/Å.
The gap is 2.92 eV, and the smallest direct one 3.65 eV.
The valence top lies at Z, and is, by the weights at the k-mesh's own edge, 74% Au d, 14% F p and 11% Au s. Its inverse masses along x, y and z are 1.66, 0.01 and 0.00 per electron mass.
The conduction bottom lies at Γ, and is, by the weights at the k-mesh's own edge, 48% Au d, 28% F p, 9% Au s and 5% F s. Its inverse masses along x, y and z are 0.41, 0.28 and 0.15 per electron mass.
The relaxation and the bands in r²SCAN+rVV10 took 2400 s on 16 CPU cores (AMD EPYC).
In our DFT code, on that code's own k-mesh, r²SCAN without rVV10 gives a gap of 3.11 eV and the hybrid with 41.5% exact exchange 6.50 eV. That share is 1/ε∞, with ε∞ = 2.41 from r²SCAN's linear response for F1-1, since this one's own ε∞ wasn't calculated. Adding the shift gives 6.30 eV.
The bands nearest the valence top, in eV from it:
Γ: -1.83 -1.64 -1.34 -1.27 -1.24 -1.03 -0.90 -0.64 3.01 3.80 4.79 5.83 6.48 6.61 6.84 6.99
X: -1.83 -1.65 -1.34 -1.27 -1.23 -1.03 -0.90 -0.65 3.03 3.72 4.94 5.83 6.09 6.75 6.90 7.02
Y: -1.83 -1.65 -1.34 -1.28 -1.24 -1.03 -0.90 -0.64 3.05 3.79 4.83 5.64 6.50 6.64 6.74 6.88
Z: -1.66 -1.28 -1.13 -1.10 -1.06 -0.98 -0.50 0.09 4.25 4.36 5.21 5.51 6.61 6.86 6.94 7.10
R: -1.65 -1.28 -1.13 -1.10 -1.06 -0.98 -0.50 0.10 4.25 4.37 5.18 5.50 6.58 6.90 6.98 7.11
T: -1.66 -1.28 -1.13 -1.10 -1.06 -0.98 -0.50 0.09 4.25 4.35 5.21 5.51 6.61 6.90 6.95 7.12
U: -1.65 -1.28 -1.13 -1.10 -1.06 -0.98 -0.50 0.09 4.25 4.37 5.18 5.50 6.58 6.85 6.97 7.08
V: -1.83 -1.66 -1.34 -1.27 -1.23 -1.03 -0.90 -0.65 3.06 3.73 4.92 5.70 6.21 6.66 6.77 6.97
0.5 of the way from Γ to X: -1.83 -1.65 -1.34 -1.27 -1.23 -1.03 -0.90 -0.65 3.02 3.76 4.86 5.83 6.24 6.72 6.88 7.00
0.5 of the way from Y to Γ: -1.83 -1.65 -1.34 -1.28 -1.24 -1.03 -0.90 -0.64 3.03 3.80 4.81 5.73 6.48 6.62 6.82 6.90
0.5 of the way from Γ to Z: -1.63 -1.54 -1.41 -1.24 -1.18 -1.01 -0.98 -0.48 3.27 4.07 5.58 6.49 6.86 6.98 7.14 7.28
0.5 of the way from R to Γ: -1.63 -1.54 -1.41 -1.24 -1.18 -1.01 -0.98 -0.48 3.28 4.05 5.61 6.47 6.87 6.95 7.21 7.28
0.5 of the way from Γ to T: -1.63 -1.54 -1.41 -1.23 -1.18 -1.01 -0.98 -0.48 3.27 4.06 5.59 6.48 6.86 6.97 7.14 7.27
0.5 of the way from U to Γ: -1.63 -1.54 -1.41 -1.24 -1.18 -1.01 -0.98 -0.48 3.28 4.05 5.61 6.48 6.85 6.95 7.21 7.29
0.5 of the way from Γ to V: -1.83 -1.65 -1.34 -1.27 -1.23 -1.03 -0.90 -0.64 3.04 3.77 4.85 5.74 6.36 6.66 6.86 6.96
The density of states per eV and atom, smeared by 0.1 eV, against the energy in eV from the valence top. An orbital's share counts only what lies in the atoms' spheres. Energies with no states are left out. Columns: total, F p, Ca d, Rb d, Au d.
-6.6: 0.01 0.01 0.00 0.00 0.00
-6.4: 0.37 0.21 0.00 0.00 0.08
-6.2: 0.28 0.16 0.00 0.00 0.06
-5.0: 0.09 0.05 0.00 0.00 0.01
-4.8: 0.62 0.38 0.00 0.00 0.09
-4.6: 0.82 0.53 0.01 0.00 0.09
-4.4: 0.86 0.58 0.01 0.00 0.07
-4.2: 0.95 0.67 0.02 0.00 0.02
-4.0: 0.90 0.65 0.02 0.00 0.01
-3.8: 1.28 0.93 0.02 0.00 0.01
-3.6: 1.30 0.95 0.02 0.00 0.01
-3.4: 1.64 1.21 0.03 0.00 0.01
-3.2: 1.47 1.11 0.03 0.00 0.01
-3.0: 1.12 0.86 0.02 0.00 0.01
-2.8: 1.39 1.07 0.02 0.00 0.01
-2.6: 1.84 1.45 0.02 0.01 0.02
-2.4: 1.48 1.13 0.01 0.00 0.06
-2.2: 1.10 0.64 0.01 0.00 0.26
-2.0: 0.81 0.37 0.00 0.00 0.28
-1.8: 0.44 0.21 0.00 0.00 0.14
-1.6: 0.39 0.17 0.00 0.00 0.16
-1.4: 0.37 0.05 0.00 0.00 0.27
-1.2: 0.69 0.15 0.00 0.00 0.46
-1.0: 0.59 0.13 0.00 0.00 0.42
-0.8: 0.13 0.02 0.00 0.00 0.09
-0.6: 0.20 0.02 0.00 0.00 0.12
-0.4: 0.10 0.01 0.00 0.00 0.05
-0.2: 0.02 0.00 0.00 0.00 0.01
0.0: 0.08 0.01 0.00 0.00 0.05
0.2: 0.01 0.00 0.00 0.00 0.01
3.0: 0.07 0.01 0.00 0.00 0.02
3.2: 0.09 0.02 0.00 0.00 0.03
3.4: 0.07 0.01 0.00 0.00 0.02
3.6: 0.02 0.00 0.00 0.00 0.01
3.8: 0.17 0.03 0.00 0.00 0.03
4.0: 0.08 0.01 0.00 0.00 0.02
4.2: 0.06 0.01 0.00 0.00 0.01
4.6: 0.04 0.00 0.00 0.00 0.00
4.8: 0.08 0.01 0.00 0.00 0.01
5.0: 0.11 0.01 0.00 0.00 0.01
5.2: 0.09 0.01 0.00 0.00 0.00
5.4: 0.01 0.00 0.00 0.00 0.00
5.6: 0.03 0.00 0.00 0.00 0.00
5.8: 0.11 0.01 0.00 0.00 0.00
6.0: 0.15 0.01 0.00 0.01 0.00
6.2: 0.07 0.00 0.00 0.00 0.00
6.4: 0.10 0.01 0.01 0.00 0.00
6.6: 0.23 0.02 0.04 0.01 0.00
6.8: 0.35 0.03 0.11 0.01 0.00
7.0: 0.48 0.04 0.17 0.01 0.00
7.2: 0.51 0.03 0.22 0.02 0.00
7.4: 0.51 0.03 0.23 0.02 0.00
7.6: 0.54 0.03 0.23 0.03 0.00
7.8: 0.63 0.03 0.29 0.03 0.00
8.0: 0.76 0.04 0.35 0.04 0.00
8.2: 1.03 0.04 0.54 0.05 0.00
8.4: 1.02 0.04 0.55 0.06 0.00
8.6: 0.98 0.04 0.54 0.06 0.00
8.8: 0.88 0.03 0.46 0.06 0.00
9.0: 0.75 0.03 0.38 0.05 0.00

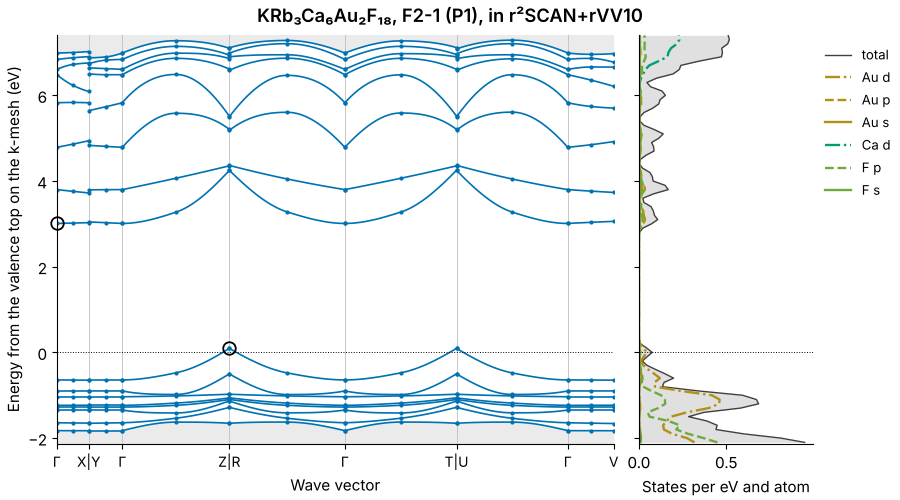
Bands and density of states of F2-1, in its cell of 30 atoms. The gap is 2.92 eV and indirect. The valence top lies at Z with most weight on Au d, and the conduction bottom at Γ with most on Au d. Dots are calculated levels and lines join them in order of energy; only 16 bands round the valence top were kept, and any others lie in the grey areas. Rings mark the band edges.
